# The vibrations of NaFeCuO2

The nominal charges in NaFeCuO2 are Na +1, Fe +2, Cu +1 and O -2. These are the harmonic vibrations of its low states, in a learned interatomic potential.

## S1, at 0.0 meV/atom

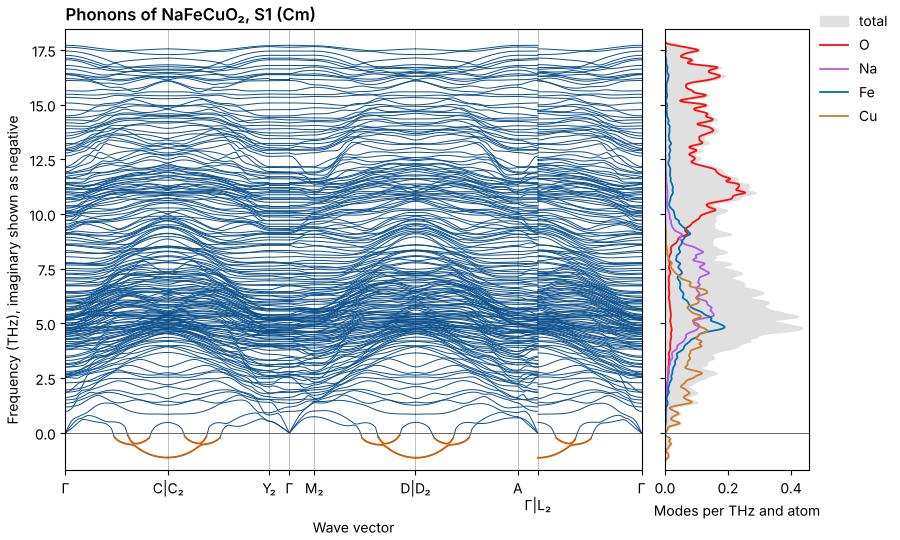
The phonon dispersion of S1, the lowest state, and its density of states by element, from finite displacements in a supercell of 1440 atoms in the learned potential, with no splitting of longitudinal and transverse optical modes at Γ. Branches fall to 1.14i THz, and 0.3% of all modes lie below 0.3i THz, so it is dynamically unstable. The top tenth of the frequency range, which ends near 17.7 THz, is 94% O by kinetic energy.

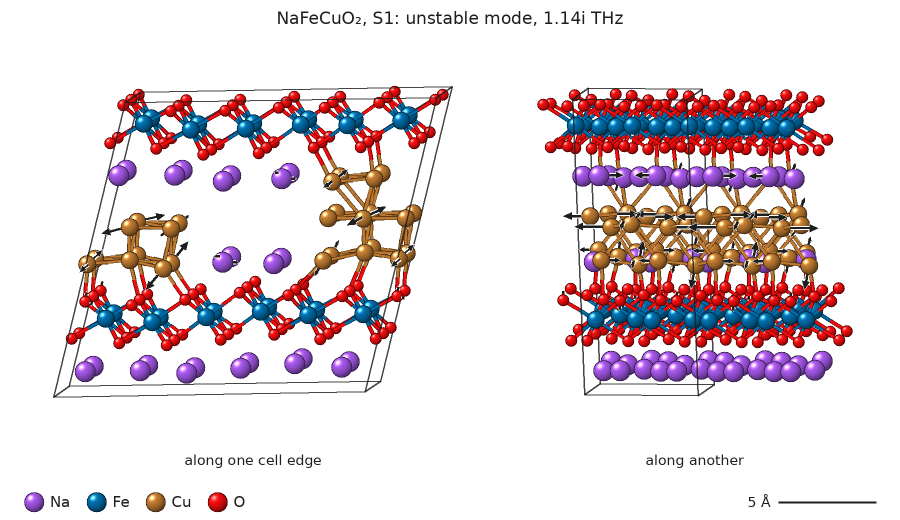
The softest mode of S1 among the wave vectors that the supercell holds, 1.14i THz at q = (0.5, 0, 0.5) in the primitive cell's axes, which is 98% Cu by kinetic energy. Moved along it and relaxed, the structure fell by 0.5 meV/atom. The arrows give the atoms' displacements, much enlarged and seen along two edges of the cell. Those under 15% of the largest are left out.

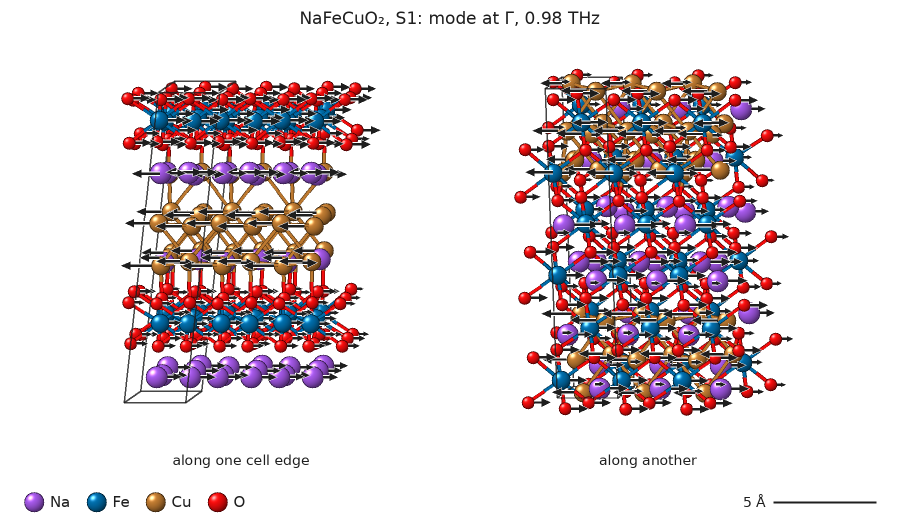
The lowest optical mode at Γ, in S1: 0.98 THz (33 cm⁻¹). By kinetic energy it is 63% Cu and 18% Fe. The arrows give the atoms' displacements, much enlarged and seen along two edges of the cell. Those under 15% of the largest are left out.

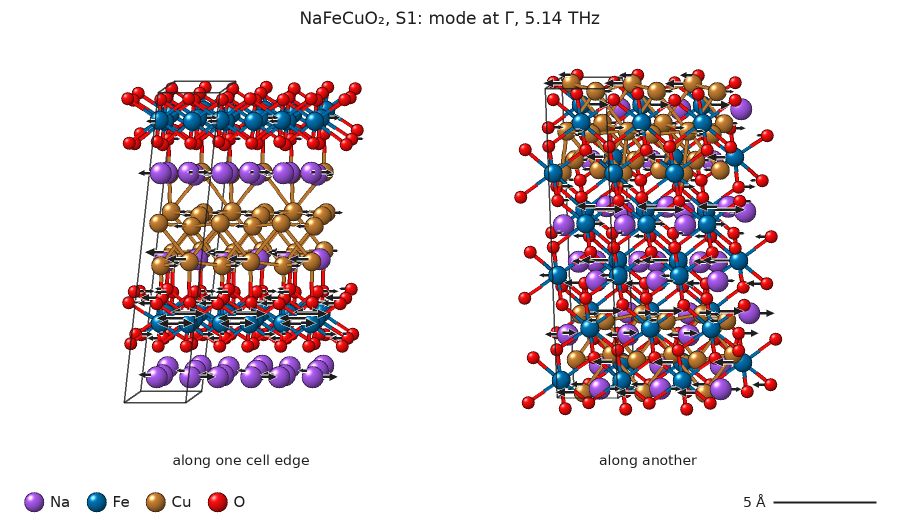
The mode at Γ in which Fe carries most of the motion, in S1: 5.14 THz (171 cm⁻¹). By kinetic energy it is 67% Fe and 17% Cu. The arrows give the atoms' displacements, much enlarged and seen along two edges of the cell. Those under 15% of the largest are left out.

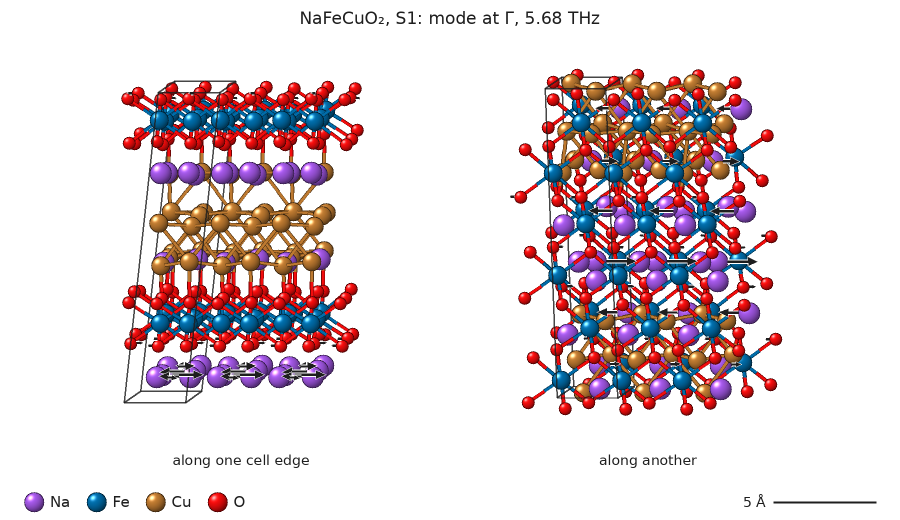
The mode at Γ in which Na carries most of the motion, in S1: 5.68 THz (189 cm⁻¹). By kinetic energy it is 93% Na. The arrows give the atoms' displacements, much enlarged and seen along two edges of the cell. Those under 15% of the largest are left out.

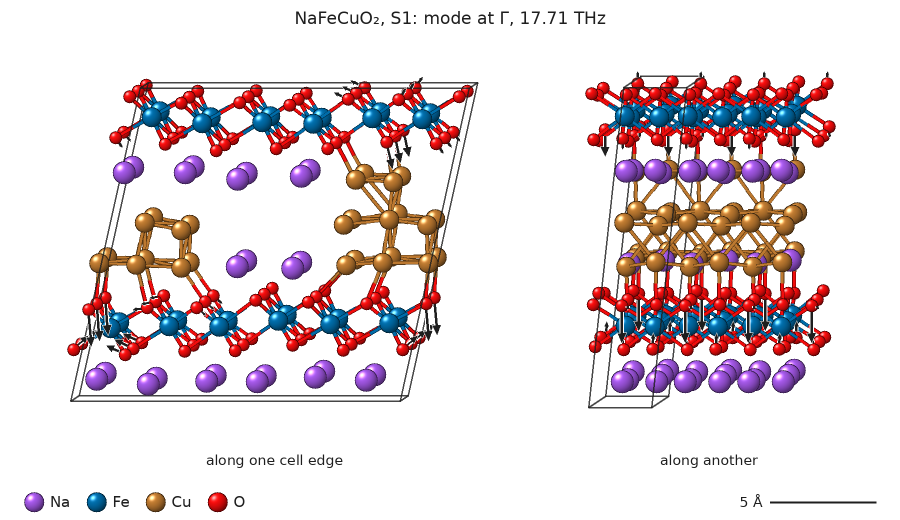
The highest mode at Γ, in S1: 17.71 THz (591 cm⁻¹). By kinetic energy it is 95% O. The arrows give the atoms' displacements, much enlarged and seen along two edges of the cell. Those under 15% of the largest are left out.

## S2, at +0.6 meV/atom

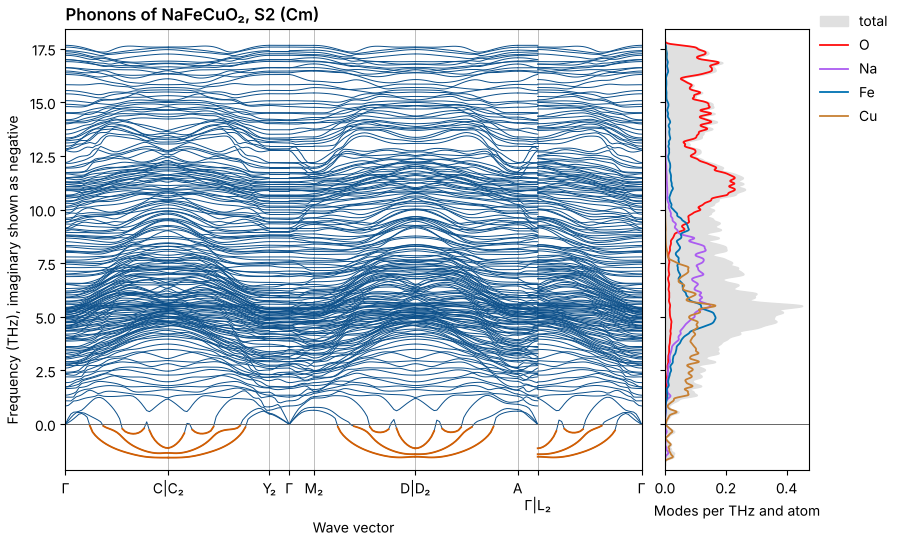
The phonon dispersion of S2, at +0.6 meV/atom, and its density of states by element, from finite displacements in a supercell of 1440 atoms in the learned potential, with no splitting of longitudinal and transverse optical modes at Γ. Branches fall to 1.56i THz, and 0.9% of all modes lie below 0.3i THz, so it is dynamically unstable. The top tenth of the frequency range, which ends near 17.7 THz, is 94% O by kinetic energy.

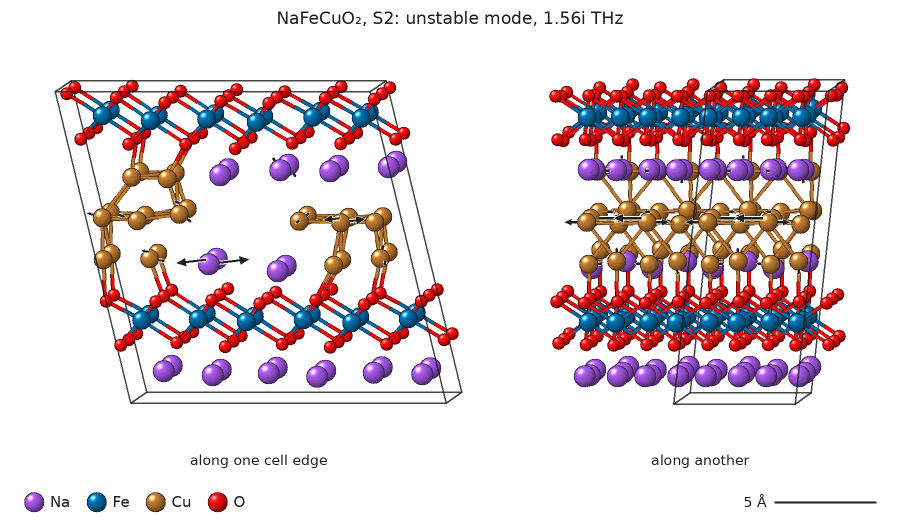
The softest mode of S2 among the wave vectors that the supercell holds, 1.56i THz at q = (0.5, 0, 0) in the primitive cell's axes, which is 81% Cu and 18% Na by kinetic energy. Moved along it and relaxed, the structure fell by 1.9 meV/atom. The arrows give the atoms' displacements, much enlarged and seen along two edges of the cell. Those under 15% of the largest are left out.

## S3, at +0.8 meV/atom

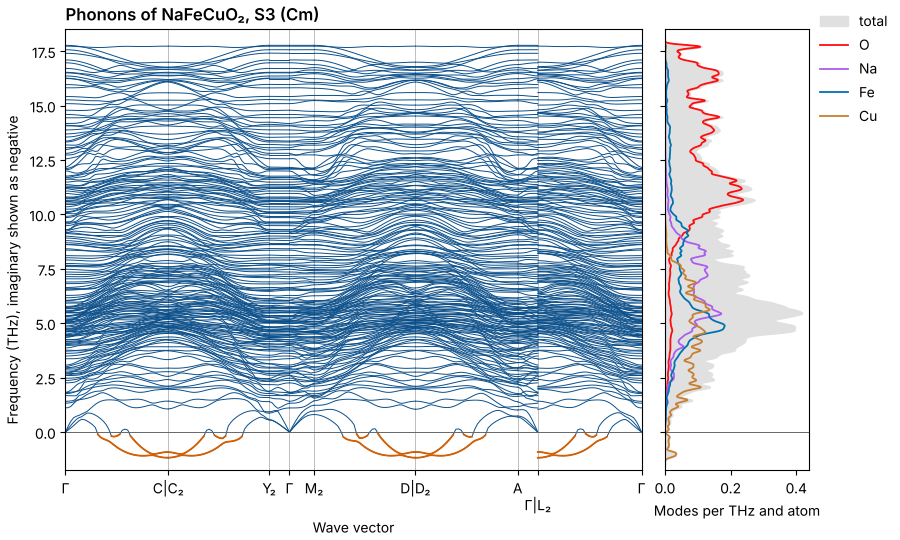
The phonon dispersion of S3, at +0.8 meV/atom, and its density of states by element, from finite displacements in a supercell of 1440 atoms in the learned potential, with no splitting of longitudinal and transverse optical modes at Γ. Branches fall to 1.19i THz, and 0.5% of all modes lie below 0.3i THz, so it is dynamically unstable. The top tenth of the frequency range, which ends near 17.8 THz, is 94% O by kinetic energy.

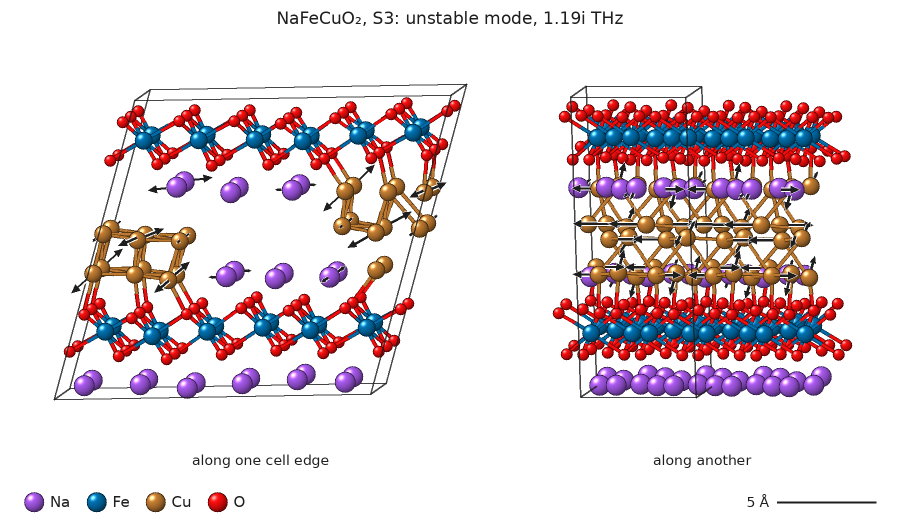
The softest mode of S3 among the wave vectors that the supercell holds, 1.19i THz at q = (0.5, 0, 0.5) in the primitive cell's axes, which is 96% Cu by kinetic energy. Moved along it and relaxed, the structure fell by 1.3 meV/atom. The arrows give the atoms' displacements, much enlarged and seen along two edges of the cell. Those under 15% of the largest are left out.
